# The Hubbard U: TaTlRuO5, polymorph S9

The nominal charges in TaTlRuO5 are Ta +5, Tl +1, Ru +4 and O -2.

Semilocal functionals spread the electrons of a partly filled d or f shell too far, because each electron partly repels itself. DFT+U adds a penalty on fractional occupations of that shell, and its strength U has to come from somewhere. Here it is calculated in VASP 6.6.1 with r²SCAN.

The structure is polymorph S9. These are its lattice vectors in Å, and its atoms with their fractional coordinates:

```
   0.0000   -3.1916    0.0000
  -7.2191    0.0000    0.0000
   0.0000    0.0000  -16.5112
1 O 0.7500 0.9040 0.4557
2 O 0.7500 0.4040 0.0443
3 O 0.2500 0.2685 0.3170
4 O 0.2500 0.4009 0.1735
5 O 0.7500 0.0842 0.2086
6 O 0.2500 0.5960 0.9557
7 O 0.7500 0.7367 0.0703
8 O 0.2500 0.9009 0.3265
9 O 0.2500 0.7685 0.1830
10 O 0.7500 0.5842 0.2914
11 O 0.2500 0.2633 0.9297
12 O 0.2500 0.7633 0.5703
13 O 0.7500 0.5991 0.8265
14 O 0.7500 0.7315 0.6830
15 O 0.2500 0.4158 0.7086
16 O 0.7500 0.2367 0.4297
17 O 0.2500 0.0960 0.5443
18 O 0.7500 0.2315 0.8170
19 O 0.7500 0.0991 0.6735
20 O 0.2500 0.9158 0.7914
21 Ru 0.7500 0.3355 0.2484
22 Ru 0.7500 0.8355 0.2516
23 Ru 0.2500 0.6645 0.7516
24 Ru 0.2500 0.1645 0.7484
25 Ta 0.2500 0.0846 0.4167
26 Ta 0.2500 0.5846 0.0833
27 Ta 0.7500 0.4154 0.9167
28 Ta 0.7500 0.9154 0.5833
29 Tl 0.2500 0.0851 0.0859
30 Tl 0.2500 0.5851 0.4141
31 Tl 0.7500 0.4149 0.5859
32 Tl 0.7500 0.9149 0.9141
```

## The U that matches a hybrid functional

A hybrid functional removes part of the same self-interaction error as a U does, with no parameter for each element. So one way to fix U is to ask at which value r²SCAN+U leaves the same moment on the open shell as HSE06 does. That moment measures how far the shell's electrons are shared with its neighbours. All these runs have the cell of 32 atoms, a 4×2×1 k-mesh and a cutoff of 500 eV, so that they can be compared directly. The U has Dudarev's form, in which it stands for U − J. Every run starts from the orbitals at U = 4 eV, directly or through its neighbours in U, and is restarted if it doesn't settle, sometimes from free atoms. The inputs shown are excerpts, and the cycles shown are the last start's last. HSE06 has PRECFOCK = Fast. In the tables of moments, ion 21 is Ru, ion 22 is Ru, ion 23 is Ru, ion 24 is Ru.

### r²SCAN+U at U = 0 eV

```
DAV:   9    -0.697659716493E+03    0.40540E-03   -0.20673E-03  7064   0.230E-01    0.119E-01
DAV:  10    -0.697659696515E+03    0.19978E-04   -0.11646E-04  3936   0.804E-02
   1 F= -.69765970E+03 E0= -.69764588E+03  d E =-.276388E-01  mag=     6.7100

 magnetization (x)
# of ion       s       p       d       f       tot
   21        0.006   0.003   1.156   0.002   1.167
   22        0.006   0.003   1.156   0.002   1.167
   23        0.006   0.003   1.156   0.002   1.167
   24        0.006   0.003   1.156   0.002   1.167
```

| Spin | Highest filled level (eV) | Lowest empty level (eV) |
| --- | --- | --- |
| 1 | 6.4865 | 6.6380 |
| 2 | 6.1860 | 6.6850 |

The number of filled bands differs between k-points. A band crosses the Fermi level on this mesh, so there is no gap.

### r²SCAN+U at U = 2 eV

```
DAV:   9    -0.690499903318E+03   -0.33055E-04   -0.45100E-04  6080   0.151E-01    0.100E-01
DAV:  10    -0.690499924373E+03   -0.21055E-04   -0.99009E-05  3588   0.535E-02
   1 F= -.69049992E+03 E0= -.69049272E+03  d E =-.144126E-01  mag=     7.8824

 magnetization (x)
# of ion       s       p       d       f       tot
   21        0.007   0.003   1.450   0.002   1.463
   22        0.007   0.003   1.450   0.002   1.463
   23        0.007   0.003   1.450   0.002   1.463
   24        0.007   0.003   1.450   0.002   1.463
```

| Spin | Highest filled level (eV) | Lowest empty level (eV) |
| --- | --- | --- |
| 1 | 6.2912 | 8.2405 |
| 2 | 5.7354 | 6.4388 |

The gap is 6.4388 − (6.2912) = 0.1476 eV.

### r²SCAN+U at U = 4 eV

```
ENCUT = 500
LASPH = True
LMAXMIX = 6
EDIFF = 3.2e-05
ISMEAR = 0
SIGMA = 0.1
ISPIN = 2
LDAU = True
LDAUTYPE = 2
LDAUL = -1 2 -1 -1
LDAUU = 0 4 0 0
LDAUJ = 0 0 0 0
METAGGA = R2SCAN
ISTART = 0
ICHARG = 2
```

```
DAV:  23    -0.683986242739E+03   -0.74421E-04   -0.22400E-04  5128   0.634E-02    0.324E-02
DAV:  24    -0.683986265218E+03   -0.22479E-04   -0.73990E-05  3520   0.396E-02
   1 F= -.68398627E+03 E0= -.68398627E+03  d E =-.246944E-08  mag=     8.0008

 magnetization (x)
# of ion       s       p       d       f       tot
   21        0.008   0.004   1.553   0.002   1.568
   22        0.008   0.004   1.553   0.002   1.568
   23        0.008   0.004   1.553   0.002   1.568
   24        0.008   0.004   1.553   0.002   1.568
```

| Spin | Highest filled level (eV) | Lowest empty level (eV) |
| --- | --- | --- |
| 1 | 6.1655 | 8.2336 |
| 2 | 5.7858 | 6.9684 |

The gap is 6.9684 − (6.1655) = 0.8029 eV.

### r²SCAN+U at U = 6 eV

```
DAV:  10    -0.677786783120E+03   -0.14067E-03   -0.66586E-04  6732   0.140E-01    0.951E-02
DAV:  11    -0.677786803477E+03   -0.20358E-04   -0.53921E-05  3384   0.454E-02
   1 F= -.67778680E+03 E0= -.67778680E+03  d E =-.319665E-15  mag=     8.0000

 magnetization (x)
# of ion       s       p       d       f       tot
   21        0.009   0.005   1.635   0.002   1.651
   22        0.009   0.005   1.635   0.002   1.651
   23        0.009   0.005   1.635   0.002   1.651
   24        0.009   0.005   1.635   0.002   1.651
```

| Spin | Highest filled level (eV) | Lowest empty level (eV) |
| --- | --- | --- |
| 1 | 6.1329 | 8.2426 |
| 2 | 5.8272 | 7.5216 |

The gap is 7.5216 − (6.1329) = 1.3887 eV.

### r²SCAN+U at U = 8 eV

```
DAV:  10    -0.671886936096E+03   -0.17509E-03   -0.69811E-04  6912   0.163E-01    0.104E-01
DAV:  11    -0.671886967675E+03   -0.31579E-04   -0.52622E-05  3256   0.495E-02
   1 F= -.67188697E+03 E0= -.67188697E+03  d E =-.391551E-34  mag=     8.0000

 magnetization (x)
# of ion       s       p       d       f       tot
   21        0.009   0.005   1.711   0.002   1.728
   22        0.009   0.005   1.711   0.002   1.728
   23        0.009   0.005   1.711   0.002   1.728
   24        0.009   0.005   1.711   0.002   1.728
```

| Spin | Highest filled level (eV) | Lowest empty level (eV) |
| --- | --- | --- |
| 1 | 6.1254 | 8.2534 |
| 2 | 5.8661 | 8.1035 |

The gap is 8.1035 − (6.1254) = 1.9781 eV.

### r²SCAN+U at U = 10 eV

```
DAV:  10    -0.666272646255E+03   -0.15489E-03   -0.47787E-04  6536   0.127E-01    0.102E-01
DAV:  11    -0.666272665064E+03   -0.18810E-04   -0.44165E-05  3104   0.477E-02
   1 F= -.66627267E+03 E0= -.66627267E+03  d E =-.130389E-10  mag=     8.0000

 magnetization (x)
# of ion       s       p       d       f       tot
   21        0.010   0.006   1.780   0.002   1.798
   22        0.010   0.006   1.780   0.002   1.798
   23        0.010   0.006   1.780   0.002   1.798
   24        0.010   0.006   1.780   0.002   1.798
```

| Spin | Highest filled level (eV) | Lowest empty level (eV) |
| --- | --- | --- |
| 1 | 6.1314 | 8.2655 |
| 2 | 5.9029 | 8.5548 |

The gap is 8.2655 − (6.1314) = 2.1341 eV.

### HSE06

```
ENCUT = 500
LASPH = True
LMAXMIX = 6
EDIFF = 0.000128
ISMEAR = 0
SIGMA = 0.1
ISPIN = 2
GGA = PE
LHFCALC = True
HFSCREEN = 0.20787
PRECFOCK = Fast
ISTART = 1
ICHARG = 0
```

```
DAV:   4    -0.308332600667E+03   -0.26449E-06   -0.14330E-05  2700   0.307E-02    0.382E-01
DAV:   5    -0.308332601418E+03   -0.75114E-06   -0.12673E-05  2700   0.209E-02
   1 F= -.30833260E+03 E0= -.30833256E+03  d E =-.772705E-04  mag=     7.9997

 magnetization (x)
# of ion       s       p       d       f       tot
   21        0.007   0.005   1.448   0.002   1.461
   22        0.007   0.005   1.448   0.002   1.461
   23        0.007   0.005   1.448   0.002   1.461
   24        0.007   0.005   1.448   0.002   1.461
```

| Spin | Highest filled level (eV) | Lowest empty level (eV) |
| --- | --- | --- |
| 1 | 5.8642 | 8.4893 |
| 2 | 5.5212 | 6.3385 |

The gap is 6.3385 − (5.8642) = 0.4743 eV.

### Matching

At U = 0 eV the cell's net moment isn't HSE06's 8 μB, so those runs are in another spin state, and are left out of the match.

The gap matches HSE06's at U = 2 + 2 × (0.4743 − 0.1476) / (0.8029 − 0.1476) = 3.00 eV. Between those runs, 0.1 eV of gap is worth 0.31 eV of U.

The gap reaches half of HSE06's at U = 2 + 2 × (0.2371 − 0.1476) / (0.8029 − 0.1476) = 2.27 eV. No shell that gets a U is given a lower one, so that the crystal stays clearly an insulator, as it is in HSE06.

Ru's mean d moment is already past HSE06's at U = 2 eV (1.4500 against 1.4480 μB), the lowest run that can be compared, so its match lies no higher.

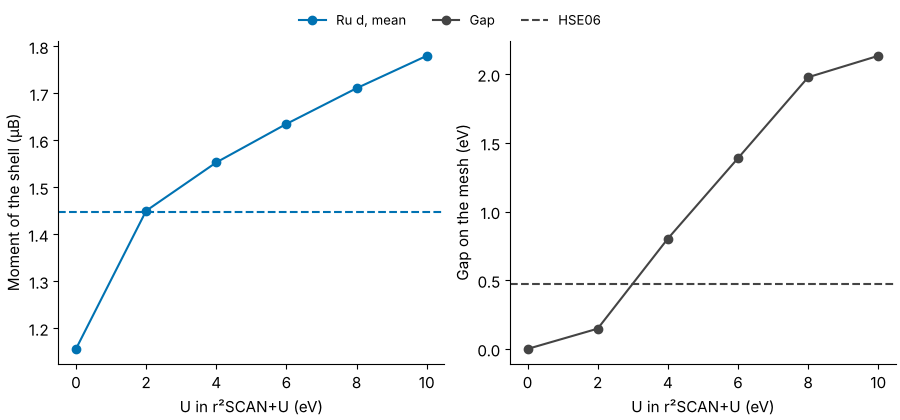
The open shell's moment (left) and the gap (right) in r²SCAN+U against U. The dashed lines are HSE06's values on the same cell and k-mesh.

## The U that is adopted

All of this crystal's polymorphs share one U for each element, so that their results can be compared. It was fixed on polymorph S9, and is rounded to 0.1 eV. Ru takes the lowest U that gives half of HSE06's gap, which by convention is the least that a shell is given.

| Element | U (eV) | Fixed by |
| --- | --- | --- |
| Ru | 2.3 | half of HSE06's gap |

## Wall times of this state's runs

```
VASP, r²SCAN+U at U = 4 eV, begun from free atoms: 32 atoms, 4×2×1 k-mesh, 352 s with any restarts, on 16 CPU cores (Intel(R) Xeon(R) Processor)
VASP, r²SCAN+U at U = 2 eV, begun from another U's orbitals: 32 atoms, 4×2×1 k-mesh, 173 s with any restarts, on 16 CPU cores (Intel(R) Xeon(R) Processor)
VASP, r²SCAN+U at U = 0 eV, begun from another U's orbitals: 32 atoms, 4×2×1 k-mesh, 178 s with any restarts, on 16 CPU cores (Intel(R) Xeon(R) Processor)
VASP, r²SCAN+U at U = 6 eV, begun from another U's orbitals: 32 atoms, 4×2×1 k-mesh, 197 s with any restarts, on 16 CPU cores (Intel(R) Xeon(R) Processor)
VASP, r²SCAN+U at U = 8 eV, begun from another U's orbitals: 32 atoms, 4×2×1 k-mesh, 202 s with any restarts, on 16 CPU cores (Intel(R) Xeon(R) Processor)
VASP, r²SCAN+U at U = 10 eV, begun from another U's orbitals: 32 atoms, 4×2×1 k-mesh, 188 s with any restarts, on 16 CPU cores (Intel(R) Xeon(R) Processor)
VASP, r²SCAN's ground state, from free atoms: 32 atoms, 9×4×2 k-mesh, 1008 s with any restarts, on 16 CPU cores (AMD EPYC)
VASP, r²SCAN, with the density held, after a shift of 0 eV on atom 21: 32 atoms, 9×4×2 k-mesh, 160 s with any restarts, on 16 CPU cores (AMD EPYC)
VASP, r²SCAN, with the density held, after a shift of 0.1 eV on atom 21: 32 atoms, 9×4×2 k-mesh, 175 s with any restarts, on 16 CPU cores (AMD EPYC)
VASP, r²SCAN, with the density held, after a shift of -0.1 eV on atom 21: 32 atoms, 9×4×2 k-mesh, 173 s with any restarts, on 16 CPU cores (AMD EPYC)
VASP, r²SCAN, self-consistent, after a shift of 0.1 eV on atom 21: 32 atoms, 9×4×2 k-mesh, 351 s with any restarts, on 16 CPU cores (AMD EPYC)
VASP, r²SCAN, self-consistent, after a shift of -0.1 eV on atom 21: 32 atoms, 9×4×2 k-mesh, 368 s with any restarts, on 16 CPU cores (AMD EPYC)
VASP, r²SCAN, with the density held, after a shift of 0.05 eV on atom 21: 32 atoms, 9×4×2 k-mesh, 180 s with any restarts, on 16 CPU cores (AMD EPYC)
VASP, r²SCAN, with the density held, after a shift of -0.05 eV on atom 21: 32 atoms, 9×4×2 k-mesh, 184 s with any restarts, on 16 CPU cores (AMD EPYC)
VASP, r²SCAN, self-consistent, after a shift of 0.05 eV on atom 21: 32 atoms, 9×4×2 k-mesh, 321 s with any restarts, on 16 CPU cores (AMD EPYC)
VASP, r²SCAN, self-consistent, after a shift of -0.05 eV on atom 21: 32 atoms, 9×4×2 k-mesh, 318 s with any restarts, on 16 CPU cores (AMD EPYC)
VASP, r²SCAN, with the density held, after opposite shifts of 0.1 eV on atom 21: 32 atoms, 9×4×2 k-mesh, 202 s with any restarts, on 16 CPU cores (AMD EPYC)
VASP, r²SCAN, with the density held, after opposite shifts of -0.1 eV on atom 21: 32 atoms, 9×4×2 k-mesh, 194 s with any restarts, on 16 CPU cores (AMD EPYC)
VASP, r²SCAN, self-consistent, after opposite shifts of 0.1 eV on atom 21: 32 atoms, 9×4×2 k-mesh, 359 s with any restarts, on 16 CPU cores (AMD EPYC)
VASP, HSE06, begun from r²SCAN+U's orbitals: 32 atoms, 4×2×1 k-mesh, 3598 s with any restarts, on 60 CPU cores (AMD EPYC)
```

## Limits

The open shells' moments start parallel. That need not be the lowest spin order, so gaps in another order or on another k-mesh will differ. There is no spin–orbit coupling, and the atoms are held where r²SCAN+rVV10 put them. The runs leave out rVV10. A U belongs to the projectors on which it acts, here those of VASP's Ru_sv_GW, and doesn't carry over to another code or another PAW file. Plain r²SCAN makes this state a metal. On so few k-points a small gap may be only a spacing of levels. Ru's mean d moment is already past HSE06's at U = 2 eV (1.4500 against 1.4480 μB), the lowest run that can be compared, so its match lies no higher. The gap reaches half of HSE06's only at U = 2.3 eV, above the U that matches Ru's moment. The linear response of Ru (atom 21) in 32 atoms has no result, as its electrons didn't settle.
